# Inelastic neutron scattering: K2TlAgHg2Sb6O18, polymorph F1

The nominal charges in K2TlAgHg2Sb6O18 are K +1, Tl +1, Ag +1, Hg +1, Sb +5 and O -2.

The phonons here are calculated in the learned interatomic potential that was used for the structure search.

A neutron that creates a phonon loses that phonon's energy, so the scattering at each momentum transfer Q maps the spectrum. For one mode of angular frequency ω and eigenvector e, the strength is |Σ b·exp(−Q·U·Q/2)·(Q·e)/√m|²·(n + 1)·ħ/(2ω). Σ runs over the primitive cell's N atoms, b is the natural element's coherent scattering length in pymatgen's table, U the atom's mean square displacement, m its mass and n the mode's occupation. The dynamical matrix is taken at Q with the atoms' positions in its phases, so e already holds the phase factor through which the atoms interfere. S(Q, E) is the sum of the strengths in an energy bin, averaged over the directions of Q, and divided by N and by the bin's width. Modes under 0.1 THz are left out.

Polymorph F1 is an ensemble of orderings. This covers ordering F1-1 (P1, 60 atoms) and ordering F1-26 (P1, 60 atoms), which stand for 70% and 29% of its weight at 300 K, each for itself and for any uncalculated orderings that are assigned to it.

## Ordering F1-1

The phonons are the learned potential's, from a supercell of 2880 atoms. In each of 40 shells of Q, 0.25 1/Å thick, 100 vectors were drawn at random. The table gives S(Q, E) in thousandths of fm² per meV and atom, averaged over ranges of Q in 1/Å. Empty rows are skipped. Below the optical modes the scattering comes from few of the vectors, and is the least sure. Warming fills the low modes, but its thermal factor also weakens every one-phonon line, so the warm spectrum can lie under the cold one at high energies.

| Energy (meV) | 20 K, Q 0 to 2 | 20 K, Q 2 to 4 | 20 K, Q 4 to 6 | 20 K, Q 6 to 8 | 20 K, Q 8 to 10 | 300 K, Q 2 to 10 |
| --- | --- | --- | --- | --- | --- | --- |
| 0.0 to 2.6 | 1.4 | 16.4 | 44.0 | 74.0 | 121.3 | 202.4 |
| 2.6 to 5.2 | 4.4 | 47.1 | 117.8 | 232.0 | 340.1 | 478.7 |
| 5.2 to 7.8 | 3.2 | 31.4 | 78.6 | 141.7 | 213.6 | 255.8 |
| 7.8 to 10.4 | 1.7 | 18.0 | 42.0 | 83.7 | 119.7 | 127.1 |
| 10.4 to 13.0 | 1.6 | 15.7 | 37.7 | 75.3 | 106.1 | 105.7 |
| 13.0 to 15.6 | 1.2 | 13.6 | 33.1 | 62.4 | 84.4 | 79.3 |
| 15.6 to 18.3 | 1.0 | 12.9 | 29.6 | 56.1 | 75.4 | 68.3 |
| 18.3 to 20.9 | 1.1 | 12.9 | 31.2 | 62.1 | 84.6 | 65.9 |
| 20.9 to 23.5 | 1.1 | 14.3 | 35.3 | 69.5 | 92.5 | 69.1 |
| 23.5 to 26.1 | 1.1 | 15.2 | 37.9 | 74.1 | 100.8 | 70.4 |
| 26.1 to 28.7 | 1.3 | 12.7 | 32.9 | 63.9 | 88.0 | 58.4 |
| 28.7 to 31.3 | 1.1 | 9.5 | 25.6 | 48.0 | 68.0 | 42.0 |
| 31.3 to 33.9 | 1.5 | 12.4 | 30.9 | 56.6 | 83.0 | 48.7 |
| 33.9 to 36.5 | 1.5 | 13.8 | 34.4 | 61.4 | 95.6 | 53.5 |
| 36.5 to 39.1 | 1.2 | 10.7 | 25.9 | 46.7 | 75.6 | 40.7 |
| 39.1 to 41.7 | 0.8 | 6.8 | 18.3 | 31.9 | 48.2 | 26.2 |
| 41.7 to 44.3 | 0.6 | 5.8 | 15.1 | 26.7 | 38.8 | 21.0 |
| 44.3 to 46.9 | 0.3 | 2.7 | 7.0 | 12.2 | 16.5 | 9.4 |
| 46.9 to 49.6 | 0.8 | 4.9 | 15.0 | 26.0 | 37.5 | 19.8 |
| 49.6 to 52.2 | 1.9 | 10.7 | 29.8 | 52.0 | 78.1 | 39.8 |
| 52.2 to 54.8 | 1.9 | 10.8 | 28.7 | 49.1 | 73.8 | 37.7 |
| 54.8 to 57.4 | 1.2 | 7.0 | 17.4 | 31.3 | 46.2 | 23.5 |
| 57.4 to 60.0 | 0.5 | 3.1 | 6.6 | 13.8 | 21.1 | 10.1 |
| 60.0 to 62.6 | 1.1 | 4.7 | 11.5 | 21.5 | 33.6 | 15.9 |
| 62.6 to 65.2 | 1.9 | 6.8 | 17.3 | 29.8 | 47.6 | 22.6 |
| 65.2 to 67.8 | 0.0 | 0.0 | 0.1 | 0.1 | 0.4 | 0.1 |
| 70.4 to 73.0 | 0.0 | 0.7 | 1.6 | 2.4 | 3.6 | 1.9 |
| 73.0 to 75.6 | 0.2 | 2.9 | 8.1 | 14.2 | 19.7 | 10.2 |
| 75.6 to 78.2 | 0.1 | 2.5 | 7.0 | 11.2 | 15.7 | 8.2 |
| 78.2 to 80.8 | 0.1 | 2.3 | 6.3 | 11.3 | 17.0 | 8.2 |
| 80.8 to 83.5 | 0.1 | 2.5 | 6.9 | 12.3 | 17.7 | 8.7 |
| 83.5 to 86.1 | 0.3 | 3.3 | 8.4 | 15.8 | 24.2 | 11.4 |
| 86.1 to 88.7 | 0.3 | 2.9 | 7.3 | 13.0 | 21.5 | 9.8 |
| 88.7 to 91.3 | 0.4 | 2.7 | 7.8 | 13.6 | 23.3 | 10.3 |
| 91.3 to 93.9 | 0.5 | 2.3 | 6.6 | 11.2 | 18.0 | 8.3 |
| 93.9 to 96.5 | 0.5 | 1.7 | 5.1 | 8.5 | 13.2 | 6.2 |
| 96.5 to 99.1 | 0.3 | 1.4 | 3.3 | 5.8 | 8.7 | 4.2 |
| 99.1 to 101.7 | 0.3 | 1.2 | 3.2 | 4.9 | 9.5 | 4.1 |
| 101.7 to 104.3 | 0.9 | 2.9 | 7.6 | 14.1 | 23.4 | 10.3 |
| 104.3 to 106.9 | 1.0 | 2.7 | 7.3 | 13.6 | 22.2 | 9.9 |
| 106.9 to 109.5 | 0.2 | 0.7 | 1.9 | 3.3 | 5.3 | 2.4 |

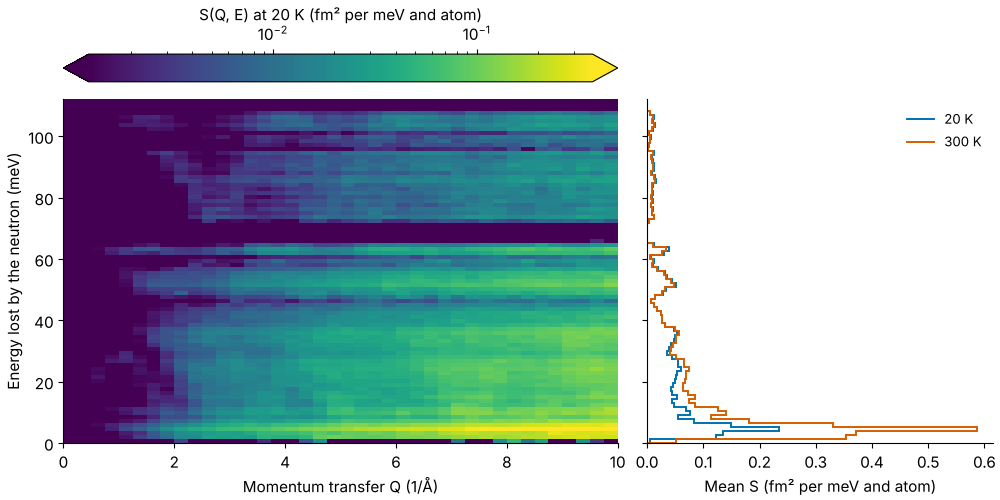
The coherent one-phonon scattering by a powder of ordering F1-1 at 20 K (left, on a logarithmic scale), and its mean over Q from 2 to 10 1/Å at two temperatures (right). The speckle comes from sampling 100 vectors in each shell of Q.

These are the peaks of the mean spectrum at 20 K. A peak is a bin, 1.30 meV wide, that stands over three combined standard errors above the dip between it and any higher one. The search starts after the first bin that lies wholly above 0.1 THz, and at most the ten highest are listed.

| Energy (meV) | THz | S (fm² per meV and atom) | Standard error of S over ten batches of directions |
| --- | --- | --- | --- |
| 4.6 | 1.10 | 0.2340 | ±0.0045 |
| 9.8 | 2.36 | 0.0762 | ±0.0010 |
| 15.0 | 3.63 | 0.0527 | ±0.0013 |
| 24.1 | 5.83 | 0.0598 | ±0.0010 |
| 35.9 | 8.67 | 0.0537 | ±0.0007 |
| 51.5 | 12.45 | 0.0520 | ±0.0007 |
| 63.2 | 15.29 | 0.0382 | ±0.0009 |
| 73.7 | 17.82 | 0.0131 | ±0.0002 |
| 85.4 | 20.65 | 0.0154 | ±0.0002 |
| 103.7 | 25.07 | 0.0140 | ±0.0003 |

## Ordering F1-26

The phonons are the learned potential's, from a supercell of 3120 atoms. In each of 40 shells of Q, 0.25 1/Å thick, 100 vectors were drawn at random. The table gives S(Q, E) in thousandths of fm² per meV and atom, averaged over ranges of Q in 1/Å. Empty rows are skipped. Below the optical modes the scattering comes from few of the vectors, and is the least sure. Warming fills the low modes, but its thermal factor also weakens every one-phonon line, so the warm spectrum can lie under the cold one at high energies.

| Energy (meV) | 20 K, Q 0 to 2 | 20 K, Q 2 to 4 | 20 K, Q 4 to 6 | 20 K, Q 6 to 8 | 20 K, Q 8 to 10 | 300 K, Q 2 to 10 |
| --- | --- | --- | --- | --- | --- | --- |
| 0.0 to 2.6 | 2.6 | 29.2 | 74.5 | 133.8 | 206.5 | 300.9 |
| 2.6 to 5.2 | 4.7 | 47.1 | 121.3 | 224.3 | 332.3 | 400.6 |
| 5.2 to 7.8 | 3.9 | 38.2 | 94.9 | 174.4 | 259.0 | 265.7 |
| 7.8 to 10.3 | 1.4 | 14.3 | 32.8 | 65.1 | 91.9 | 97.1 |
| 10.3 to 12.9 | 1.7 | 16.8 | 39.7 | 78.9 | 108.3 | 105.3 |
| 12.9 to 15.5 | 1.2 | 13.0 | 30.9 | 58.9 | 80.9 | 75.6 |
| 15.5 to 18.1 | 1.0 | 12.7 | 29.2 | 54.2 | 73.1 | 66.4 |
| 18.1 to 20.7 | 1.2 | 13.6 | 33.3 | 66.2 | 88.2 | 67.3 |
| 20.7 to 23.3 | 1.0 | 13.7 | 34.7 | 70.0 | 89.3 | 67.7 |
| 23.3 to 25.9 | 1.1 | 15.0 | 37.6 | 73.6 | 100.8 | 70.1 |
| 25.9 to 28.4 | 1.1 | 12.5 | 31.3 | 59.8 | 81.6 | 54.7 |
| 28.4 to 31.0 | 1.1 | 9.0 | 25.2 | 47.0 | 65.5 | 40.9 |
| 31.0 to 33.6 | 1.5 | 12.7 | 31.3 | 58.0 | 88.2 | 50.4 |
| 33.6 to 36.2 | 1.5 | 14.3 | 35.7 | 61.7 | 95.3 | 54.0 |
| 36.2 to 38.8 | 1.4 | 11.5 | 28.1 | 52.6 | 83.6 | 44.8 |
| 38.8 to 41.4 | 0.8 | 7.4 | 19.5 | 33.7 | 51.2 | 27.7 |
| 41.4 to 43.9 | 0.7 | 6.3 | 16.0 | 28.9 | 42.5 | 22.6 |
| 43.9 to 46.5 | 0.3 | 2.5 | 6.3 | 10.8 | 14.9 | 8.3 |
| 46.5 to 49.1 | 0.6 | 3.9 | 11.6 | 20.7 | 27.5 | 15.0 |
| 49.1 to 51.7 | 1.7 | 10.1 | 28.8 | 49.5 | 78.0 | 38.5 |
| 51.7 to 54.3 | 2.1 | 11.9 | 31.6 | 55.5 | 80.7 | 41.6 |
| 54.3 to 56.9 | 1.4 | 7.7 | 19.1 | 33.5 | 49.9 | 25.4 |
| 56.9 to 59.5 | 0.4 | 2.8 | 6.0 | 12.5 | 18.1 | 8.9 |
| 59.5 to 62.0 | 1.0 | 4.6 | 11.2 | 21.2 | 33.7 | 15.6 |
| 62.0 to 64.6 | 1.9 | 6.9 | 17.5 | 30.0 | 48.0 | 22.8 |
| 64.6 to 67.2 | 0.2 | 0.8 | 2.0 | 3.9 | 6.2 | 2.8 |
| 72.4 to 75.0 | 0.0 | 1.1 | 2.6 | 4.0 | 6.1 | 3.1 |
| 75.0 to 77.6 | 0.1 | 3.4 | 9.5 | 16.8 | 21.7 | 11.5 |
| 77.6 to 80.1 | 0.1 | 3.1 | 9.1 | 14.9 | 22.5 | 11.0 |
| 80.1 to 82.7 | 0.2 | 2.9 | 8.1 | 14.1 | 21.0 | 10.2 |
| 82.7 to 85.3 | 0.3 | 3.0 | 7.3 | 14.4 | 21.6 | 10.1 |
| 85.3 to 87.9 | 0.3 | 2.8 | 7.3 | 13.0 | 21.1 | 9.7 |
| 87.9 to 90.5 | 0.3 | 2.5 | 7.0 | 12.1 | 20.8 | 9.2 |
| 90.5 to 93.1 | 0.6 | 2.7 | 7.8 | 13.7 | 21.9 | 10.0 |
| 93.1 to 95.6 | 0.6 | 2.2 | 6.6 | 10.8 | 17.5 | 8.0 |
| 95.6 to 98.2 | 0.2 | 1.0 | 2.5 | 4.6 | 6.8 | 3.2 |
| 98.2 to 100.8 | 0.3 | 1.4 | 3.8 | 5.4 | 10.2 | 4.5 |
| 100.8 to 103.4 | 0.8 | 2.3 | 6.4 | 11.2 | 18.7 | 8.3 |
| 103.4 to 106.0 | 1.3 | 3.5 | 9.1 | 17.3 | 28.3 | 12.4 |
| 106.0 to 108.6 | 0.3 | 0.8 | 2.0 | 4.1 | 6.5 | 2.9 |

These are the peaks of the mean spectrum at 20 K. A peak is a bin, 1.29 meV wide, that stands over three combined standard errors above the dip between it and any higher one. The search starts after the first bin that lies wholly above 0.1 THz, and at most the ten highest are listed. The spectrum is highest at 3.2 meV, with S = 0.2241 ±0.0040, but that bin doesn't pass this test, so the table omits it.

| Energy (meV) | THz | S (fm² per meV and atom) | Standard error of S over ten batches of directions |
| --- | --- | --- | --- |
| 11.0 | 2.66 | 0.0650 | ±0.0010 |
| 14.9 | 3.59 | 0.0548 | ±0.0011 |
| 20.0 | 4.84 | 0.0582 | ±0.0010 |
| 25.2 | 6.09 | 0.0605 | ±0.0007 |
| 35.5 | 8.59 | 0.0549 | ±0.0007 |
| 42.0 | 10.16 | 0.0281 | ±0.0007 |
| 51.1 | 12.35 | 0.0478 | ±0.0007 |
| 53.6 | 12.97 | 0.0484 | ±0.0006 |
| 61.4 | 14.85 | 0.0271 | ±0.0005 |
| 104.1 | 25.16 | 0.0147 | ±0.0004 |

## Limits

As a test, six supercells were drawn from the harmonic phonons' own distribution of displacements, with zero-point motion. This is the rms force that the harmonic constants miss in them, as a share of the whole, at the first of 100, 300 and 600 K where it passes 40%. The test's supercell is smaller than the phonons', and has harmonic constants of its own. A large share need not shift an element's mean frequency much.

| T (K) | All atoms of ordering F1-1 | O | K | Ag | Sb | Hg | Tl |
| --- | --- | --- | --- | --- | --- | --- | --- |
| 300 | 23% | 20% | 25% | 53% | 21% | 54% | 40% |

| T (K) | All atoms of ordering F1-26 | Hg | Ag | Sb | O | K | Tl |
| --- | --- | --- | --- | --- | --- | --- | --- |
| 300 | 23% | 55% | 55% | 21% | 20% | 28% | 52% |

The bars cover the sampling alone. Incoherent scattering, absorption, scattering by several phonons and the modes' widths are left out, as is which Q and E an instrument can reach. For Hg in ordering F1-1 54% of the rms force isn't harmonic at 300 K, so that element's motion is rough from there. For Hg in ordering F1-26 55% of the rms force isn't harmonic at 300 K, so that element's motion is rough from there. No separate long-range electric term is added to the phonons, so the splitting of longitudinal from transverse optical modes is missing at Γ and rough near it. Neutrons are strongly absorbed by natural Hg, and that absorption is left out.
